# The vibrations of Os5Pd3

Os5Pd3 is treated as an alloy, with no charges. These are the harmonic vibrations of its low states, in a learned interatomic potential.

## S1, at 0.0 meV/atom

Harmonic phonons, in a supercell of 192 atoms: the mean frequency is 4.86 THz and the highest 7.11 THz.
At Γ, in THz: 0.00 0.00 0.00 0.76 0.76 0.76 0.76 1.44 1.44 1.49 1.49 1.51 1.70 2.10 2.10 2.17 2.17 2.62 2.62 2.74 2.74 2.95 3.00 3.00 3.24 3.24 3.25 3.72 3.72 4.22 4.26 4.26 4.53 4.66 4.66 4.82 4.83 4.96 4.96 5.17 5.32 5.74 5.77 6.30 6.39 6.72 6.82 6.92
At the few wave vectors tested for instability, no mode lies below 0.3i THz.
The zero-point energy is 30.1 meV/atom. The vibrational free energy is -20.6 meV/atom at 300 K and -323.0 at 900 K, with entropies of 3.96 and 7.18 k per atom.

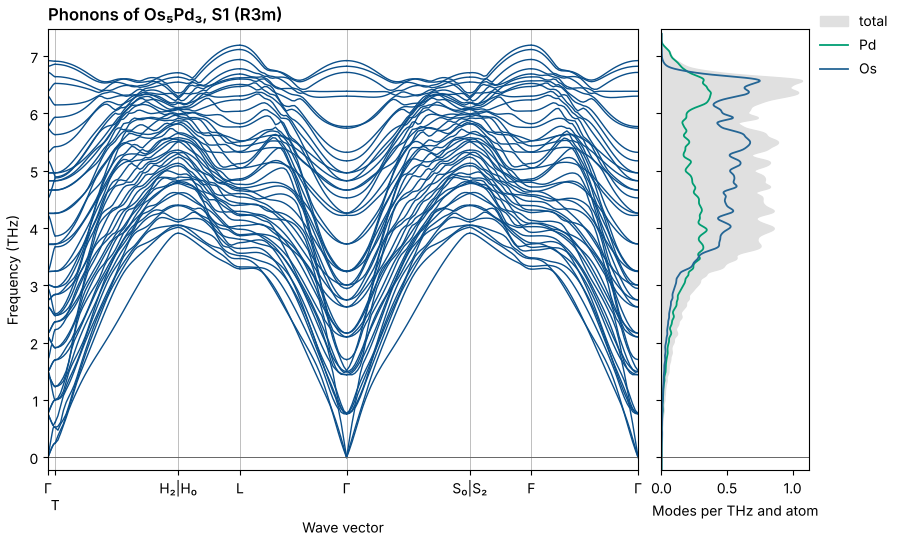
The phonon dispersion of S1, the lowest state, and its density of states by element, from finite displacements in a supercell of 1536 atoms in the learned potential, with no splitting of longitudinal and transverse optical modes at Γ. No branch is imaginary. The top tenth of the frequency range, which ends near 7.2 THz, is 58% Os and 42% Pd by kinetic energy, and the lowest 15% of the modes are 57% Pd and 43% Os.

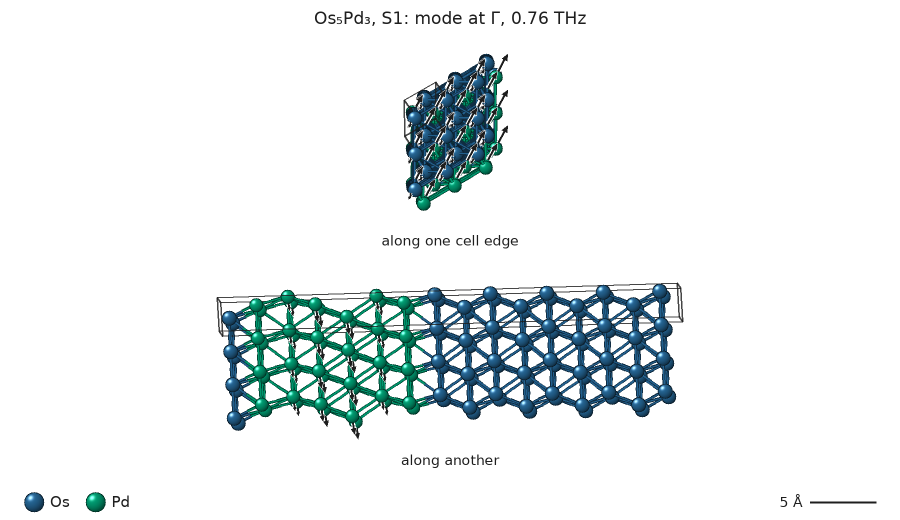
The lowest optical mode at Γ, in S1: 0.76 THz (25 cm⁻¹). By kinetic energy it is 76% Pd and 24% Os. The arrows give the atoms' displacements, much enlarged and seen along two edges of the cell. Those under 15% of the largest are left out.

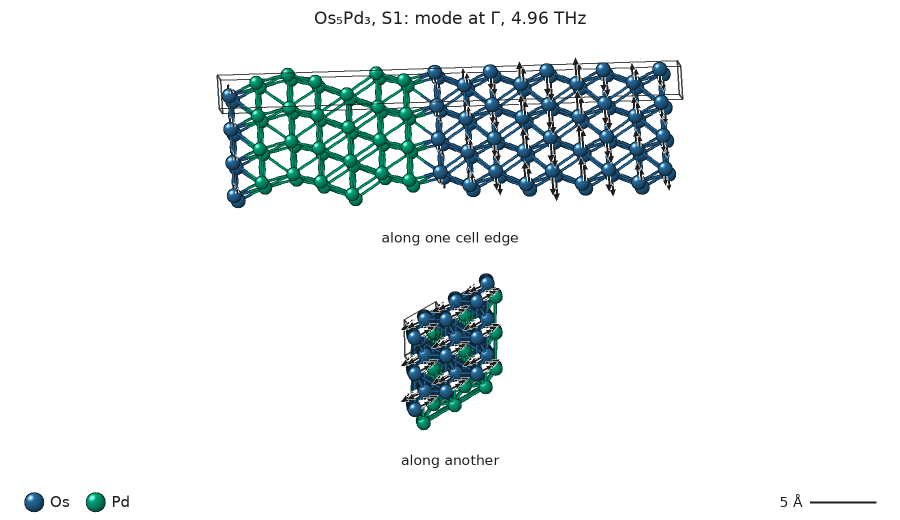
The mode at Γ in which Os carries most of the motion, in S1: 4.96 THz (166 cm⁻¹). By kinetic energy it is 100% Os. The arrows give the atoms' displacements, much enlarged and seen along two edges of the cell. Those under 15% of the largest are left out.

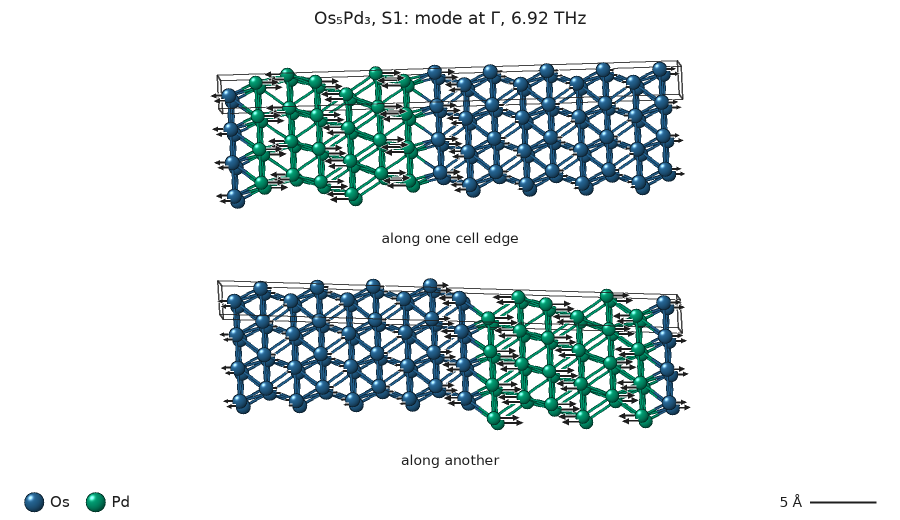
The highest mode at Γ, in S1: 6.92 THz (231 cm⁻¹). By kinetic energy it is 59% Pd and 41% Os. The arrows give the atoms' displacements, much enlarged and seen along two edges of the cell. Those under 15% of the largest are left out.

## S2, at +1.1 meV/atom

Harmonic phonons, in a supercell of 192 atoms: the mean frequency is 4.84 THz and the highest 7.13 THz.
At Γ, in THz: 0.00 0.00 0.00 0.76 0.76 0.78 0.78 1.46 1.46 1.50 1.50 1.51 1.71 2.08 2.08 2.18 2.18 2.66 2.66 2.69 2.69 2.95 3.01 3.02 3.15 3.15 3.26 3.64 3.64 4.19 4.19 4.23 4.53 4.62 4.62 4.80 4.81 4.96 4.96 5.19 5.32 5.70 5.82 6.31 6.34 6.68 6.76 6.90
At the few wave vectors tested for instability, no mode lies below 0.3i THz.
The zero-point energy is 30.0 meV/atom. The vibrational free energy is -20.8 meV/atom at 300 K and -323.5 at 900 K, with entropies of 3.96 and 7.19 k per atom.

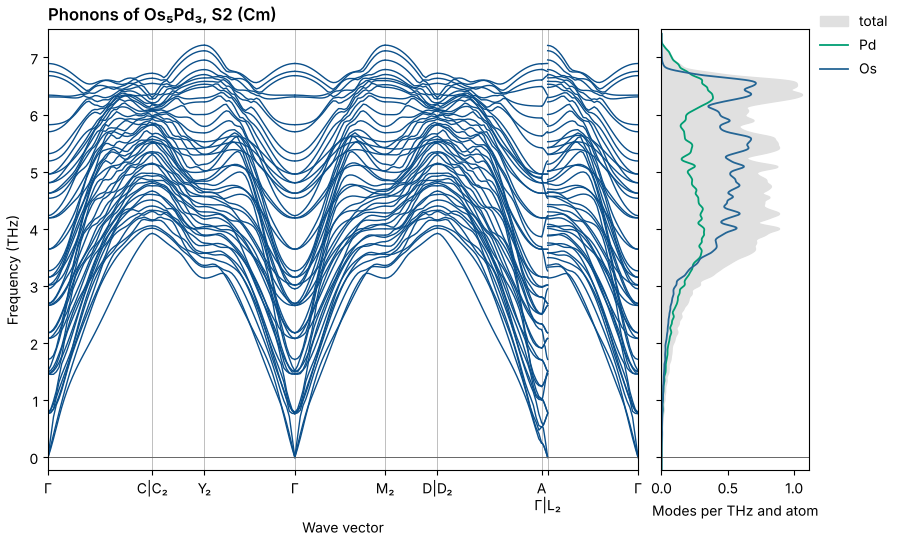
The phonon dispersion of S2, at +1.1 meV/atom, and its density of states by element, from finite displacements in a supercell of 1536 atoms in the learned potential, with no splitting of longitudinal and transverse optical modes at Γ. No branch is imaginary. The top tenth of the frequency range, which ends near 7.2 THz, is 55% Os and 45% Pd by kinetic energy, and the lowest 15% of the modes are 56% Pd and 44% Os.

## S3, at +3.2 meV/atom

Harmonic phonons, in a supercell of 192 atoms: the mean frequency is 4.84 THz and the highest 7.03 THz.
At Γ, in THz: 0.00 0.00 0.00 0.71 0.71 0.76 0.76 1.39 1.39 1.48 1.48 1.51 1.69 2.06 2.06 2.12 2.12 2.51 2.51 2.72 2.72 2.90 2.90 2.93 3.20 3.20 3.24 3.71 3.71 4.21 4.26 4.26 4.52 4.66 4.66 4.82 4.82 4.96 4.96 5.17 5.32 5.75 5.76 6.27 6.39 6.70 6.82 6.90
At the few wave vectors tested for instability, no mode lies below 0.3i THz.
The zero-point energy is 30.0 meV/atom. The vibrational free energy is -21.0 meV/atom at 300 K and -324.0 at 900 K, with entropies of 3.97 and 7.20 k per atom.

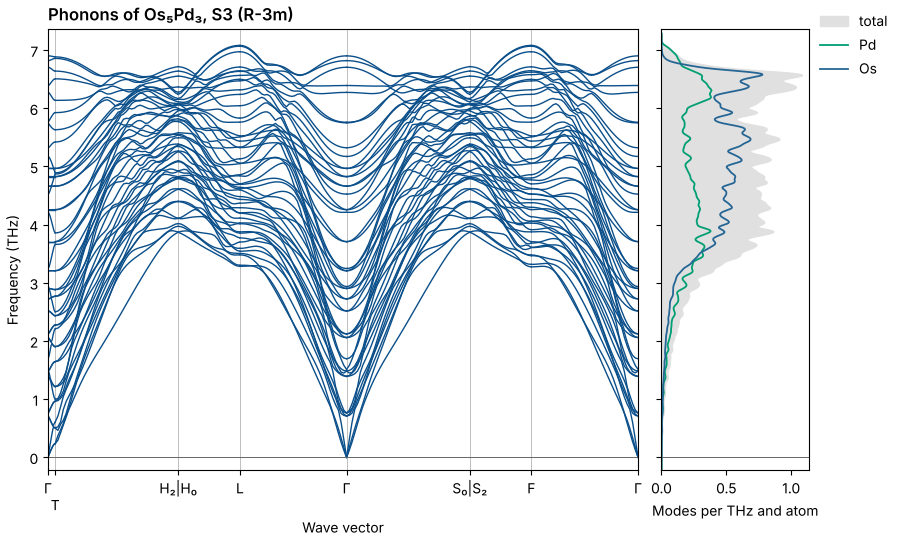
The phonon dispersion of S3, at +3.2 meV/atom, and its density of states by element, from finite displacements in a supercell of 1536 atoms in the learned potential, with no splitting of longitudinal and transverse optical modes at Γ. No branch is imaginary. The top tenth of the frequency range, which ends near 7.1 THz, is 62% Os and 38% Pd by kinetic energy, and the lowest 15% of the modes are 59% Pd and 41% Os.
